# The vibrations of USb3Ir2

USb3Ir2 is treated as an alloy, with no charges. These are the harmonic vibrations of its low states, in the open learned potential PET-OMat (pet-omat-s v1.0.0), an open potential that learned PBE.

## S1, at 0.0 meV/atom

Harmonic phonons, in a supercell of 48 atoms: the mean frequency is 3.62 THz and the highest 6.31 THz.
At Γ, in THz: 0.00 0.00 0.00 1.27 1.31 1.37 1.39 1.40 1.56 1.59 1.62 1.70 1.71 2.03 2.05 2.08 2.11 2.20 2.22 2.24 2.28 2.36 2.38 2.44 2.48 2.55 2.55 2.65 2.72 2.72 2.92 2.96 3.05 3.05 3.43 3.45 3.77 3.78 3.78 3.81 3.84 3.88 4.52 4.53 4.62 4.75 4.75 4.78 4.88 4.97 4.99 5.00 5.02 5.14 5.17 5.21 5.21 5.31 5.36 5.37 5.55 5.57 5.67 5.68 5.73 5.81 6.20 6.21 6.26 6.27 6.28 6.29
At the few wave vectors tested for instability, no mode lies below 0.3i THz.
The zero-point energy is 22.5 meV/atom. The vibrational free energy is -51.0 meV/atom at 300 K and -412.0 at 900 K, with entropies of 5.07 and 8.32 k per atom.

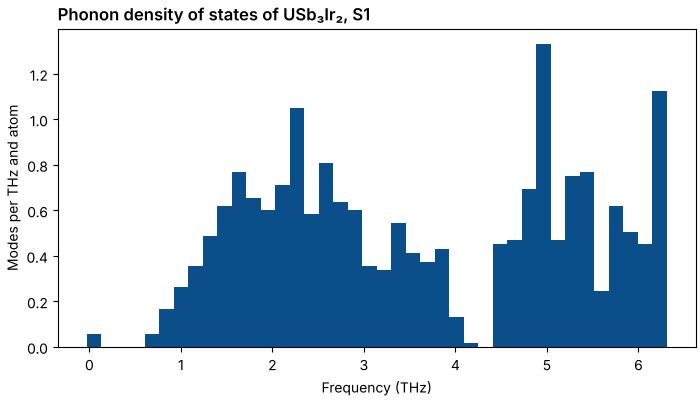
The harmonic phonon density of states of S1, from a supercell of 48 atoms in the learned potential. The mean frequency is 3.62 THz and the highest 6.31 THz.
